# The orderings of NaTi3Al3Br4Cl18 on framework F1

The nominal charges in NaTi3Al3Br4Cl18 are Na +1, Ti +4, Al +3, Br -1 and Cl -1. This lists ways in which its elements can be arranged on one framework, each relaxed, atoms and cell together. These energies come from a learned interatomic potential, not from DFT, and are for static structures at zero pressure.

Framework F1 was taken from state S2. In its cell of 58 atoms, Cl and Br share sites, which gives 177232627 arrangements. With the shared sites taken as alike it has space group P1, and 2 symmetry operations map the cell on itself. 4876 distinct ones were relaxed. A lattice cluster expansion proposed most of them, by importance sampling, but every energy is the potential's own.

The mean cell, in Å and degrees: a 9.353, b 12.985, c 14.503, α 95.7, β 94.6, γ 92.4
Its other atoms, in fractional coordinates:
Na 0.600 0.866 0.013
Na 0.603 0.366 0.013
Ti 0.109 0.469 0.501
Ti 0.628 0.237 0.631
Ti 0.530 0.766 0.292
Ti 0.109 0.968 0.501
Ti 0.627 0.738 0.631
Ti 0.533 0.269 0.293
Al 0.932 0.802 0.107
Al 0.005 0.419 0.881
Al 0.356 0.089 0.896
Al 0.935 0.297 0.104
Al 0.006 0.920 0.881
Al 0.358 0.587 0.893
The shared sites:
1 0.784 0.445 0.887
2 0.022 0.536 0.377
3 0.410 0.490 0.777
4 0.694 0.145 0.508
5 0.025 0.307 0.496
6 0.399 0.252 0.890
7 0.102 0.862 0.014
8 0.427 0.819 0.163
9 0.432 0.538 0.025
10 0.648 0.896 0.374
11 0.788 0.699 0.014
12 0.676 0.646 0.254
13 0.393 0.231 0.629
14 0.344 0.471 0.504
15 0.058 0.734 0.210
16 0.721 0.173 0.756
17 0.705 0.398 0.631
18 0.362 0.704 0.369
19 0.047 0.062 0.625
20 0.066 0.325 0.766
21 0.820 0.935 0.151
22 0.109 0.081 0.893
23 0.782 0.945 0.885
24 0.020 0.034 0.376
25 0.411 0.991 0.780
26 0.693 0.646 0.508
27 0.026 0.807 0.498
28 0.401 0.751 0.888
29 0.101 0.361 0.013
30 0.428 0.326 0.165
31 0.429 0.041 0.030
32 0.651 0.399 0.379
33 0.788 0.198 0.010
34 0.682 0.151 0.254
35 0.393 0.732 0.629
36 0.344 0.971 0.504
37 0.063 0.224 0.202
38 0.722 0.674 0.755
39 0.704 0.899 0.629
40 0.364 0.203 0.369
41 0.045 0.562 0.626
42 0.069 0.826 0.766
43 0.826 0.430 0.154
44 0.109 0.581 0.893

Each line gives the elements on the shared sites in that order, the space group before relaxing if it isn't P1, the number of arrangements that symmetry makes the same as this one, the relaxed volume in Å³/atom, and the energy in meV per atom above the lowest state of NaTi3Al3Br4Cl18 that the search found. These are the 100 lowest of the 4876, in no order.

Cl Br Cl Cl Cl Cl Cl Cl Cl Br Cl Cl Cl Cl Cl Cl Cl Cl Br Cl Cl Cl Cl Br Cl Cl Br Cl Cl Cl Cl Cl Cl Cl Cl Br Cl Cl Cl Br Br Cl Cl Cl, ×2, 29.92, +0.3
Cl Br Cl Cl Br Cl Cl Cl Cl Br Cl Cl Cl Br Cl Cl Cl Cl Br Cl Cl Cl Cl Br Cl Cl Br Cl Cl Cl Cl Cl Cl Cl Cl Cl Cl Cl Cl Br Cl Cl Cl Cl, ×2, 29.91, +0.3
Cl Cl Cl Cl Br Cl Cl Cl Cl Br Cl Cl Br Cl Cl Cl Cl Cl Br Cl Cl Cl Cl Br Cl Cl Br Cl Cl Cl Cl Cl Cl Cl Cl Cl Cl Cl Cl Br Br Cl Cl Cl, ×2, 29.90, +0.2
Cl Br Cl Cl Br Cl Cl Cl Cl Br Cl Br Cl Cl Cl Cl Br Cl Br Cl Cl Cl Cl Br Cl Cl Br Cl Cl Cl Cl Cl Cl Cl Cl Cl Cl Cl Cl Cl Cl Cl Cl Cl, ×2, 29.94, +0.3
Cl Br Cl Cl Cl Cl Cl Cl Cl Br Cl Cl Cl Cl Cl Cl Br Cl Br Cl Cl Cl Cl Br Cl Cl Br Cl Cl Cl Cl Cl Cl Cl Cl Cl Cl Cl Cl Br Br Cl Cl Cl, ×2, 29.91, +0.3
Cl Br Cl Cl Br Cl Cl Cl Cl Br Cl Cl Cl Cl Cl Cl Cl Cl Br Cl Cl Cl Cl Br Cl Cl Br Cl Cl Cl Cl Cl Cl Cl Cl Br Cl Cl Cl Br Cl Cl Cl Cl, ×2, 29.92, +0.3
Cl Cl Cl Cl Br Cl Cl Cl Cl Br Cl Cl Cl Cl Cl Cl Cl Cl Br Cl Cl Cl Cl Br Cl Cl Br Cl Cl Cl Cl Cl Cl Cl Br Cl Cl Cl Cl Br Br Cl Cl Cl, ×2, 29.92, +0.2
Cl Br Cl Cl Br Cl Cl Cl Cl Br Cl Br Cl Cl Cl Cl Cl Cl Br Cl Cl Cl Cl Cl Cl Cl Br Cl Cl Cl Cl Cl Cl Cl Cl Cl Cl Cl Cl Br Br Cl Cl Cl, ×2, 29.92, +0.3
Cl Br Cl Cl Br Cl Cl Cl Cl Cl Cl Cl Br Cl Cl Cl Br Cl Br Cl Cl Cl Cl Cl Cl Cl Br Cl Cl Cl Cl Cl Cl Cl Cl Cl Cl Cl Cl Br Br Cl Cl Cl, ×2, 29.93, +0.3
Cl Br Cl Cl Br Cl Cl Cl Cl Cl Cl Cl Cl Cl Cl Cl Cl Br Br Cl Cl Cl Cl Br Cl Cl Br Cl Cl Cl Cl Cl Cl Cl Cl Cl Cl Cl Cl Br Br Cl Cl Cl, ×1, 29.90, +0.1
Cl Br Cl Cl Cl Cl Cl Cl Cl Br Cl Cl Cl Br Cl Cl Cl Cl Br Cl Cl Cl Cl Br Cl Cl Br Cl Cl Cl Cl Cl Cl Cl Cl Cl Cl Cl Cl Br Br Cl Cl Cl, ×2, 29.91, +0.3
Cl Br Cl Cl Br Cl Cl Cl Cl Br Cl Cl Cl Cl Cl Cl Br Cl Br Cl Cl Cl Cl Cl Cl Cl Br Cl Cl Cl Cl Cl Cl Cl Cl Cl Cl Cl Cl Br Br Cl Cl Cl, ×2, 29.89, +0.3
Cl Br Cl Cl Cl Cl Cl Cl Cl Cl Cl Cl Cl Cl Cl Cl Cl Br Br Cl Cl Cl Cl Br Cl Cl Br Cl Cl Cl Cl Cl Cl Br Br Cl Cl Cl Cl Br Cl Cl Cl Cl, ×2, 29.90, +0.3
Cl Br Cl Cl Cl Cl Cl Cl Cl Br Cl Br Cl Cl Cl Cl Cl Cl Br Cl Cl Cl Cl Br Cl Cl Br Cl Cl Cl Cl Cl Cl Cl Cl Cl Cl Cl Cl Br Br Cl Cl Cl, ×2, 29.93, +0.2
Cl Cl Cl Cl Br Cl Cl Cl Cl Br Cl Cl Cl Cl Cl Cl Cl Cl Br Cl Cl Cl Cl Br Cl Cl Br Cl Cl Cl Cl Br Cl Cl Cl Cl Cl Cl Cl Br Br Cl Cl Cl, ×2, 29.90, +0.2
Cl Br Cl Cl Br Cl Cl Cl Cl Br Cl Cl Cl Cl Cl Cl Cl Cl Br Cl Cl Cl Cl Br Cl Cl Br Cl Cl Cl Cl Cl Cl Cl Cl Cl Cl Br Cl Cl Br Cl Cl Cl, ×2, 29.89, +0.3
Cl Cl Cl Cl Br Cl Cl Cl Cl Br Cl Cl Cl Br Cl Cl Cl Cl Br Cl Cl Cl Cl Br Cl Cl Br Cl Cl Cl Cl Cl Cl Cl Br Cl Cl Cl Cl Cl Br Cl Cl Cl, ×2, 29.91, +0.3
Cl Br Cl Cl Br Cl Cl Cl Cl Cl Cl Cl Br Cl Cl Cl Cl Br Br Cl Cl Cl Cl Br Cl Cl Cl Cl Cl Cl Cl Cl Cl Cl Cl Br Cl Cl Cl Cl Br Cl Cl Cl, ×2, 29.91, +0.3
Cl Br Cl Cl Br Cl Cl Cl Cl Br Cl Cl Cl Cl Cl Cl Cl Cl Br Cl Cl Cl Cl Cl Cl Cl Br Cl Cl Cl Cl Br Cl Cl Br Cl Cl Cl Cl Cl Br Cl Cl Cl, ×2, 29.86, +0.3
Cl Br Cl Cl Cl Cl Cl Cl Cl Cl Cl Cl Cl Cl Cl Cl Cl Br Br Cl Cl Cl Cl Br Cl Cl Br Cl Cl Cl Cl Cl Cl Cl Br Cl Cl Cl Br Br Cl Cl Cl Cl, ×2, 29.91, +0.3
Cl Br Cl Cl Br Cl Cl Cl Cl Cl Cl Cl Br Cl Cl Cl Cl Br Cl Cl Cl Cl Cl Br Cl Cl Cl Cl Cl Cl Cl Cl Cl Cl Cl Cl Cl Cl Br Br Br Cl Cl Cl, ×2, 29.90, +0.3
Cl Cl Cl Cl Br Cl Cl Cl Cl Br Cl Cl Cl Cl Cl Cl Cl Cl Br Cl Cl Cl Cl Br Cl Cl Br Cl Cl Cl Cl Cl Cl Cl Cl Cl Cl Cl Br Br Br Cl Cl Cl, ×2, 29.90, +0.3
Cl Br Cl Cl Br Cl Cl Cl Cl Br Cl Br Cl Cl Cl Cl Cl Cl Br Cl Cl Cl Cl Br Cl Cl Br Cl Cl Cl Cl Cl Cl Cl Cl Cl Cl Cl Cl Br Cl Cl Cl Cl, ×2, 29.93, +0.2
Cl Br Cl Cl Br Cl Cl Cl Cl Cl Cl Cl Cl Cl Cl Cl Cl Br Br Cl Cl Cl Cl Br Cl Cl Cl Cl Cl Cl Cl Cl Cl Br Cl Cl Cl Cl Cl Br Br Cl Cl Cl, ×2, 29.91, +0.2
Cl Br Cl Cl Br Cl Cl Cl Cl Br Cl Cl Cl Cl Cl Cl Cl Br Cl Cl Cl Cl Cl Br Cl Cl Br Cl Cl Cl Cl Cl Cl Cl Cl Cl Cl Cl Cl Br Br Cl Cl Cl, ×2, 29.90, +0.1
Cl Br Cl Cl Br Cl Cl Cl Cl Br Cl Cl Cl Cl Cl Cl Cl Cl Br Cl Cl Cl Cl Cl Cl Cl Br Cl Cl Cl Cl Cl Cl Cl Br Cl Cl Cl Br Cl Br Cl Cl Cl, ×2, 29.90, +0.3
Cl Cl Cl Cl Br Cl Cl Cl Cl Br Cl Cl Cl Cl Cl Cl Cl Cl Br Cl Cl Cl Cl Br Cl Cl Br Cl Cl Cl Cl Cl Cl Br Cl Cl Cl Cl Cl Br Br Cl Cl Cl, ×2, 29.93, +0.3
Cl Br Cl Cl Br Cl Cl Cl Cl Cl Cl Br Cl Cl Cl Cl Cl Cl Br Cl Cl Cl Cl Br Cl Cl Br Cl Cl Cl Cl Cl Cl Br Cl Cl Cl Cl Cl Br Cl Cl Cl Cl, ×2, 29.90, +0.3
Cl Br Cl Cl Br Cl Cl Cl Cl Br Cl Cl Cl Cl Cl Cl Cl Br Br Cl Cl Cl Cl Br Cl Cl Cl Cl Cl Cl Cl Cl Cl Cl Cl Cl Cl Cl Cl Br Br Cl Cl Cl, ×2, 29.91, +0.1
Cl Br Cl Cl Br Cl Cl Cl Cl Br Cl Cl Cl Cl Cl Cl Cl Cl Br Cl Cl Cl Cl Br Cl Cl Br Cl Cl Cl Cl Cl Cl Br Cl Cl Cl Cl Cl Cl Br Cl Cl Cl, ×2, 29.91, +0.2
Cl Br Cl Cl Br Cl Cl Cl Cl Cl Cl Br Cl Cl Cl Cl Cl Cl Br Cl Cl Cl Cl Br Cl Cl Br Cl Cl Cl Cl Cl Cl Cl Cl Cl Cl Cl Cl Br Br Cl Cl Cl, ×2, 29.91, +0.2
Cl Cl Cl Cl Br Cl Cl Cl Cl Cl Cl Cl Cl Cl Cl Cl Cl Br Br Cl Cl Cl Cl Br Cl Cl Br Cl Cl Cl Cl Cl Cl Br Br Cl Cl Cl Cl Cl Br Cl Cl Cl, ×2, 29.90, +0.3
Cl Br Cl Cl Br Cl Cl Cl Cl Br Cl Cl Cl Cl Cl Cl Cl Cl Br Cl Cl Cl Cl Br Cl Cl Br Cl Cl Cl Cl Cl Cl Cl Cl Cl Cl Cl Br Cl Br Cl Cl Cl, ×2, 29.89, +0.1
Cl Br Cl Cl Br Cl Cl Cl Cl Br Cl Cl Cl Cl Cl Cl Cl Cl Cl Cl Cl Cl Cl Br Cl Cl Br Cl Cl Cl Cl Cl Cl Cl Cl Br Cl Cl Cl Br Br Cl Cl Cl, ×2, 29.91, +0.3
Cl Br Cl Cl Br Cl Cl Cl Cl Br Cl Cl Cl Cl Cl Cl Cl Br Br Cl Cl Cl Cl Cl Cl Cl Br Cl Cl Cl Cl Cl Cl Cl Cl Cl Cl Cl Cl Br Br Cl Cl Cl, ×2, 29.91, +0.2
Cl Br Cl Cl Br Cl Cl Cl Cl Cl Cl Cl Cl Cl Cl Cl Cl Br Br Cl Cl Cl Cl Br Cl Cl Br Cl Cl Cl Cl Cl Cl Br Cl Br Cl Cl Cl Cl Cl Cl Cl Cl, ×2, 29.94, +0.4
Cl Br Cl Cl Br Cl Cl Cl Cl Cl Cl Cl Br Cl Cl Cl Cl Cl Cl Cl Cl Cl Cl Br Cl Cl Br Cl Cl Cl Cl Br Cl Cl Cl Cl Cl Cl Br Cl Br Cl Cl Cl, ×2, 29.91, +0.3
Cl Br Cl Cl Br Cl Cl Cl Cl Br Cl Cl Cl Cl Cl Cl Br Cl Br Cl Cl Cl Cl Br Cl Cl Cl Cl Cl Cl Cl Cl Cl Cl Cl Cl Cl Cl Cl Br Br Cl Cl Cl, ×2, 29.89, +0.2
Cl Br Cl Cl Br Cl Cl Cl Cl Br Cl Cl Cl Br Cl Cl Cl Cl Cl Cl Cl Cl Cl Br Cl Cl Br Cl Cl Cl Cl Cl Cl Cl Cl Cl Cl Cl Cl Br Br Cl Cl Cl, ×2, 29.91, +0.3
Cl Br Cl Cl Br Cl Cl Cl Cl Br Cl Cl Cl Cl Cl Cl Cl Cl Br Cl Cl Cl Cl Br Cl Br Br Cl Cl Cl Cl Cl Cl Cl Cl Cl Cl Cl Cl Cl Br Cl Cl Cl, ×2, 29.91, +0.3
Cl Br Cl Cl Br Cl Cl Cl Cl Br Cl Cl Cl Cl Cl Cl Cl Cl Br Cl Cl Cl Cl Br Cl Cl Br Cl Cl Cl Cl Br Cl Cl Cl Cl Cl Cl Cl Cl Br Cl Cl Cl, ×1, 29.90, +0.1
Cl Br Cl Cl Br Cl Cl Cl Cl Br Cl Cl Cl Br Cl Cl Cl Cl Br Cl Cl Cl Cl Br Cl Cl Cl Cl Cl Cl Cl Cl Cl Cl Cl Cl Cl Cl Cl Br Br Cl Cl Cl, ×2, 29.91, +0.2
Cl Br Cl Cl Br Cl Cl Cl Cl Cl Cl Cl Cl Cl Cl Cl Cl Br Cl Cl Cl Cl Cl Br Cl Cl Cl Cl Cl Cl Cl Br Cl Br Br Cl Cl Cl Cl Br Cl Cl Cl Cl, ×2, 29.91, +0.4
Cl Br Cl Cl Br Cl Cl Cl Cl Br Cl Cl Cl Cl Cl Cl Br Br Br Cl Cl Cl Cl Br Cl Cl Cl Cl Cl Cl Cl Br Cl Cl Cl Cl Cl Cl Cl Cl Cl Cl Cl Cl, ×2, 29.92, +0.4
Cl Br Cl Cl Br Cl Cl Cl Cl Cl Cl Cl Cl Cl Cl Cl Cl Cl Br Cl Cl Cl Cl Br Cl Cl Br Cl Cl Cl Cl Cl Cl Cl Cl Br Cl Cl Cl Br Br Cl Cl Cl, ×2, 29.91, +0.2
Cl Br Cl Cl Br Cl Cl Cl Cl Br Cl Br Cl Cl Cl Cl Cl Cl Br Cl Cl Cl Cl Br Cl Cl Cl Cl Cl Cl Cl Cl Cl Cl Cl Cl Cl Cl Cl Br Br Cl Cl Cl, ×2, 29.93, +0.2
Cl Br Cl Br Br Cl Cl Cl Cl Br Cl Cl Cl Cl Cl Cl Cl Cl Br Cl Cl Cl Cl Br Cl Cl Br Cl Cl Cl Cl Cl Cl Cl Cl Cl Cl Cl Cl Cl Br Cl Cl Cl, ×2, 29.93, +0.4
Cl Br Cl Cl Br Cl Cl Cl Cl Br Cl Cl Cl Cl Cl Cl Cl Br Br Cl Cl Cl Cl Br Cl Cl Br Cl Cl Cl Cl Cl Cl Cl Cl Cl Cl Cl Cl Br Cl Cl Cl Cl, ×2, 29.91, +0.1
Cl Br Cl Cl Br Cl Cl Cl Cl Br Cl Cl Cl Cl Cl Cl Cl Br Br Cl Cl Cl Cl Br Cl Cl Cl Cl Cl Cl Cl Cl Cl Cl Br Cl Cl Cl Cl Br Cl Cl Cl Cl, ×2, 29.91, +0.3
Cl Br Cl Cl Cl Cl Cl Cl Cl Br Cl Cl Cl Cl Cl Cl Cl Cl Br Cl Cl Cl Cl Br Cl Cl Br Cl Cl Cl Cl Br Cl Cl Br Cl Cl Cl Br Cl Cl Cl Cl Cl, ×2, 29.93, +0.4
Cl Br Cl Cl Br Cl Cl Cl Cl Br Cl Cl Br Cl Cl Cl Cl Cl Br Cl Cl Cl Cl Br Cl Cl Br Cl Cl Cl Cl Cl Cl Cl Cl Cl Cl Cl Cl Cl Br Cl Cl Cl, ×2, 29.89, +0.1
Cl Br Cl Cl Br Cl Cl Cl Cl Cl Cl Cl Cl Cl Cl Cl Br Cl Br Cl Cl Cl Cl Br Cl Cl Br Cl Cl Cl Cl Cl Cl Cl Cl Cl Cl Cl Cl Br Br Cl Cl Cl, ×2, 29.89, +0.1
Cl Br Cl Cl Cl Cl Cl Cl Cl Cl Cl Br Cl Cl Cl Cl Cl Br Br Cl Cl Cl Cl Br Cl Cl Br Cl Cl Cl Cl Cl Cl Br Cl Cl Cl Cl Cl Cl Br Cl Cl Cl, ×2, 29.90, +0.3
Cl Br Cl Cl Br Cl Cl Cl Cl Cl Cl Br Cl Cl Cl Cl Br Cl Br Cl Cl Cl Cl Br Cl Cl Br Cl Cl Cl Cl Cl Cl Cl Cl Cl Cl Cl Cl Cl Br Cl Cl Cl, ×2, 29.92, +0.2
Cl Br Cl Cl Cl Cl Cl Cl Cl Br Cl Cl Cl Cl Cl Cl Cl Br Br Cl Cl Cl Cl Br Cl Cl Br Cl Cl Cl Cl Cl Cl Cl Cl Cl Cl Cl Cl Br Br Cl Cl Cl, ×2, 29.91, +0.1
Cl Br Cl Cl Br Cl Cl Cl Cl Br Cl Cl Cl Cl Cl Cl Br Cl Br Cl Cl Cl Cl Br Cl Cl Br Cl Cl Cl Cl Cl Cl Cl Cl Cl Cl Cl Cl Cl Br Cl Cl Cl, ×2, 29.89, +0.1
Cl Br Cl Cl Br Cl Cl Cl Cl Cl Cl Cl Cl Cl Cl Cl Cl Cl Br Cl Cl Cl Cl Br Cl Cl Br Cl Cl Cl Cl Br Cl Cl Cl Br Cl Cl Cl Cl Br Cl Cl Cl, ×2, 29.93, +0.2
Cl Br Cl Cl Br Cl Cl Cl Cl Cl Cl Cl Cl Cl Cl Cl Cl Br Br Cl Cl Cl Cl Br Cl Cl Br Cl Cl Cl Cl Br Cl Br Cl Cl Cl Cl Cl Cl Cl Cl Cl Cl, ×2, 29.90, +0.3
Cl Br Cl Cl Br Cl Cl Cl Cl Br Cl Cl Cl Cl Cl Cl Cl Cl Cl Cl Cl Cl Cl Br Cl Cl Br Cl Cl Cl Cl Br Cl Cl Cl Cl Cl Cl Cl Br Br Cl Cl Cl, ×2, 29.92, +0.2
Cl Br Cl Cl Br Cl Cl Cl Cl Br Cl Cl Cl Cl Cl Cl Cl Cl Br Cl Cl Cl Cl Br Cl Cl Cl Cl Cl Cl Cl Br Cl Cl Cl Cl Cl Cl Cl Br Br Cl Cl Cl, ×2, 29.91, +0.1
Cl Br Cl Cl Br Cl Cl Cl Cl Cl Cl Cl Br Cl Cl Cl Cl Br Br Cl Cl Cl Cl Cl Cl Cl Br Cl Cl Cl Cl Cl Cl Br Cl Cl Cl Cl Cl Cl Br Cl Cl Cl, ×2, 29.91, +0.4
Cl Br Cl Cl Br Cl Cl Cl Cl Br Cl Cl Cl Cl Cl Cl Cl Cl Cl Cl Cl Cl Cl Br Cl Cl Br Cl Cl Cl Cl Cl Cl Cl Cl Cl Cl Cl Br Br Br Cl Cl Cl, ×2, 29.90, +0.3
Cl Br Cl Cl Br Cl Cl Cl Cl Br Cl Cl Cl Cl Cl Cl Cl Cl Br Cl Cl Cl Cl Br Cl Cl Cl Cl Cl Cl Cl Cl Cl Br Cl Cl Cl Cl Cl Br Br Cl Cl Cl, ×2, 29.93, +0.3
Cl Br Cl Cl Br Cl Cl Cl Cl Cl Cl Cl Br Cl Cl Cl Cl Br Br Cl Cl Cl Cl Cl Cl Cl Cl Cl Cl Cl Cl Br Cl Cl Br Cl Cl Cl Cl Cl Br Cl Cl Cl, ×2, 29.92, +0.4
Cl Cl Cl Cl Br Cl Cl Cl Cl Br Cl Cl Cl Cl Cl Cl Cl Br Br Cl Cl Cl Cl Br Cl Cl Br Cl Cl Cl Cl Cl Cl Cl Cl Cl Cl Cl Cl Br Br Cl Cl Cl, ×2, 29.92, +0.2
Cl Br Cl Cl Br Cl Cl Cl Cl Br Cl Cl Cl Cl Cl Cl Cl Cl Br Cl Cl Cl Cl Br Cl Cl Br Cl Cl Cl Cl Cl Cl Cl Cl Br Cl Cl Cl Cl Br Cl Cl Cl, ×2, 29.91, +0.2
Cl Br Cl Cl Br Cl Cl Cl Cl Br Cl Cl Cl Cl Cl Cl Cl Cl Br Cl Cl Cl Cl Br Cl Cl Cl Cl Cl Cl Cl Cl Cl Cl Cl Cl Cl Cl Br Br Br Cl Cl Cl, ×2, 29.91, +0.3
Cl Br Cl Cl Br Cl Cl Cl Cl Cl Cl Cl Cl Cl Cl Cl Cl Cl Br Cl Cl Cl Cl Br Cl Cl Br Cl Cl Cl Cl Cl Cl Cl Br Cl Cl Cl Cl Br Br Cl Cl Cl, ×2, 29.90, +0.1
Cl Br Cl Cl Br Cl Cl Cl Cl Cl Cl Cl Cl Br Cl Cl Cl Cl Br Cl Cl Cl Cl Br Cl Cl Cl Cl Cl Cl Cl Br Cl Cl Br Cl Cl Cl Cl Cl Br Cl Cl Cl, ×2, 29.92, +0.3
Cl Br Cl Cl Br Cl Cl Cl Cl Br Cl Cl Br Cl Cl Cl Cl Cl Br Cl Cl Cl Cl Br Cl Cl Cl Cl Cl Cl Cl Cl Cl Cl Cl Cl Cl Cl Cl Br Br Cl Cl Cl, ×2, 29.91, +0.1
Cl Br Cl Cl Br Cl Cl Cl Cl Cl Cl Cl Cl Cl Cl Cl Br Br Br Cl Cl Cl Cl Br Cl Cl Cl Cl Cl Cl Cl Cl Cl Cl Br Cl Cl Cl Cl Br Cl Cl Cl Cl, ×2, 29.91, +0.3
Cl Br Cl Cl Br Cl Cl Cl Cl Br Cl Cl Br Cl Cl Cl Cl Cl Cl Cl Cl Cl Cl Br Cl Cl Br Cl Cl Cl Cl Cl Cl Cl Cl Cl Cl Cl Cl Br Br Cl Cl Cl, ×2, 29.91, +0.2
Cl Br Cl Cl Br Cl Cl Cl Cl Br Cl Br Cl Cl Cl Cl Cl Cl Br Cl Cl Cl Cl Br Cl Cl Br Cl Cl Cl Cl Cl Cl Cl Cl Cl Cl Cl Cl Cl Br Cl Cl Cl, ×2, 29.92, +0.1
Cl Br Cl Cl Br Cl Cl Cl Cl Br Cl Cl Cl Cl Cl Cl Cl Cl Br Cl Cl Cl Cl Br Cl Cl Br Cl Cl Cl Cl Cl Cl Cl Cl Cl Cl Cl Cl Br Br Cl Cl Cl, ×2, 29.89, 0.0
Cl Br Cl Cl Br Cl Cl Cl Cl Br Cl Cl Cl Cl Cl Cl Cl Cl Br Cl Cl Cl Cl Br Cl Cl Cl Cl Cl Cl Cl Cl Cl Cl Br Cl Cl Cl Cl Br Br Cl Cl Cl, ×2, 29.85, +0.2
Cl Br Cl Cl Br Cl Cl Cl Cl Br Cl Cl Cl Cl Cl Cl Cl Br Cl Cl Cl Cl Cl Br Cl Cl Br Cl Cl Cl Cl Cl Cl Cl Cl Cl Cl Cl Br Cl Br Cl Cl Cl, ×2, 29.91, +0.2
Cl Br Cl Cl Br Cl Cl Cl Cl Br Cl Cl Cl Cl Cl Cl Cl Cl Br Cl Cl Cl Cl Br Cl Cl Br Cl Cl Cl Cl Cl Cl Br Cl Cl Cl Cl Cl Br Cl Cl Cl Cl, ×2, 29.94, +0.3
Cl Br Cl Cl Br Cl Cl Cl Cl Cl Cl Cl Cl Cl Cl Cl Cl Cl Br Cl Cl Cl Cl Cl Cl Cl Br Cl Cl Cl Cl Cl Cl Cl Br Cl Cl Cl Br Br Br Cl Cl Cl, ×2, 29.92, +0.3
Cl Br Cl Cl Br Cl Cl Cl Cl Br Cl Cl Cl Cl Cl Cl Cl Cl Br Cl Cl Cl Cl Cl Cl Cl Br Cl Cl Cl Cl Cl Cl Cl Br Cl Cl Cl Cl Br Br Cl Cl Cl, ×2, 29.89, +0.2
Cl Cl Cl Cl Br Cl Cl Cl Cl Br Cl Br Cl Cl Cl Cl Cl Cl Br Cl Cl Cl Cl Br Cl Cl Br Cl Cl Cl Cl Cl Cl Cl Cl Cl Cl Cl Cl Br Br Cl Cl Cl, ×2, 29.90, +0.2
Cl Br Cl Cl Br Cl Cl Cl Cl Cl Cl Cl Cl Cl Cl Cl Cl Br Br Cl Cl Cl Cl Br Cl Cl Br Cl Cl Cl Cl Cl Cl Cl Br Cl Cl Cl Cl Cl Br Cl Cl Cl, ×2, 29.92, +0.1
Cl Br Cl Cl Br Cl Cl Cl Cl Br Cl Cl Br Cl Cl Cl Cl Cl Br Cl Cl Cl Cl Cl Cl Cl Br Cl Cl Cl Cl Cl Cl Cl Cl Cl Cl Cl Cl Br Br Cl Cl Cl, ×2, 29.90, +0.2
Cl Br Cl Cl Br Cl Cl Cl Cl Cl Cl Cl Br Cl Cl Cl Cl Cl Br Cl Cl Cl Cl Br Cl Cl Br Cl Cl Cl Cl Cl Cl Cl Br Cl Cl Cl Cl Br Cl Cl Cl Cl, ×2, 29.91, +0.3
Cl Br Cl Cl Br Cl Cl Cl Cl Cl Cl Cl Cl Cl Cl Cl Cl Cl Br Cl Cl Cl Cl Br Cl Cl Br Cl Cl Cl Cl Cl Cl Cl Cl Cl Cl Br Cl Br Br Cl Cl Cl, ×2, 29.89, +0.4
Cl Cl Cl Cl Br Cl Cl Cl Cl Br Cl Cl Cl Cl Cl Cl Cl Br Br Cl Cl Cl Cl Cl Cl Cl Br Cl Cl Cl Cl Br Cl Cl Cl Cl Cl Cl Cl Br Br Cl Cl Cl, ×1, 29.95, +0.3
Cl Cl Cl Cl Br Cl Cl Cl Cl Cl Cl Br Cl Cl Cl Cl Cl Cl Br Cl Cl Cl Cl Br Cl Cl Br Cl Cl Cl Cl Br Cl Cl Cl Cl Cl Cl Cl Br Br Cl Cl Cl, ×2, 29.94, +0.3
Cl Br Cl Cl Br Cl Cl Cl Cl Br Cl Cl Cl Cl Cl Br Cl Cl Br Cl Cl Cl Cl Br Cl Cl Br Cl Cl Cl Cl Cl Cl Cl Cl Cl Cl Cl Cl Cl Br Cl Cl Cl, ×2, 29.90, +0.3
Cl Br Cl Cl Br Cl Cl Cl Cl Br Cl Cl Cl Cl Cl Cl Cl Cl Br Cl Cl Cl Cl Cl Cl Cl Br Cl Cl Cl Cl Cl Cl Br Cl Cl Cl Cl Cl Br Br Cl Cl Cl, ×2, 29.93, +0.3
Cl Br Cl Cl Cl Cl Cl Cl Cl Br Cl Cl Br Cl Cl Cl Cl Cl Br Cl Cl Cl Cl Br Cl Cl Br Cl Cl Cl Cl Cl Cl Cl Cl Cl Cl Cl Cl Br Br Cl Cl Cl, ×2, 29.91, +0.2
Cl Br Cl Cl Br Cl Cl Cl Cl Cl Cl Cl Cl Cl Cl Cl Cl Br Cl Cl Cl Cl Cl Br Cl Cl Br Cl Cl Cl Cl Cl Cl Cl Br Cl Cl Cl Br Cl Br Cl Cl Cl, ×2, 29.93, +0.3
Cl Cl Cl Cl Br Cl Cl Cl Cl Br Cl Cl Cl Cl Cl Cl Cl Br Br Cl Cl Cl Cl Br Cl Cl Br Cl Cl Cl Cl Cl Cl Cl Cl Cl Cl Cl Br Br Cl Cl Cl Cl, ×2, 29.92, +0.3
Cl Cl Cl Cl Br Cl Cl Cl Cl Br Cl Br Cl Cl Cl Cl Cl Cl Br Cl Cl Cl Cl Br Cl Cl Br Cl Cl Cl Cl Cl Cl Cl Cl Br Cl Cl Cl Cl Br Cl Cl Cl, ×2, 29.96, +0.4
Cl Br Cl Cl Br Cl Cl Cl Cl Br Cl Cl Cl Cl Cl Cl Cl Cl Br Cl Cl Cl Cl Cl Cl Cl Br Cl Cl Cl Cl Cl Cl Cl Cl Cl Cl Cl Br Br Br Cl Cl Cl, ×2, 29.89, +0.3
Cl Br Cl Cl Br Cl Cl Cl Cl Br Cl Cl Cl Cl Cl Cl Cl Cl Br Cl Cl Cl Cl Br Cl Cl Br Cl Cl Cl Cl Cl Cl Cl Br Cl Cl Cl Cl Br Cl Cl Cl Cl, ×2, 29.90, +0.2
Cl Br Cl Cl Br Cl Cl Cl Cl Br Cl Cl Cl Cl Cl Cl Cl Br Br Cl Cl Cl Cl Br Cl Cl Br Cl Cl Cl Cl Cl Cl Cl Cl Cl Cl Cl Cl Cl Br Cl Cl Cl, ×2, 29.89, 0.0
Cl Br Cl Cl Br Cl Cl Cl Cl Cl Cl Cl Br Cl Cl Cl Cl Br Cl Cl Cl Cl Cl Br Cl Cl Cl Cl Cl Cl Cl Cl Cl Cl Cl Br Cl Cl Cl Br Br Cl Cl Cl, ×2, 29.92, +0.4
Cl Cl Cl Cl Br Cl Cl Cl Cl Br Cl Cl Cl Br Cl Cl Cl Cl Br Cl Cl Cl Cl Br Cl Cl Br Cl Cl Cl Cl Cl Cl Cl Cl Cl Cl Cl Cl Br Br Cl Cl Cl, ×2, 29.90, +0.3
Cl Cl Cl Cl Br Cl Cl Cl Cl Br Cl Cl Cl Cl Cl Cl Br Cl Br Cl Cl Cl Cl Br Cl Cl Br Cl Cl Cl Cl Cl Cl Cl Cl Cl Cl Cl Cl Br Br Cl Cl Cl, ×2, 29.90, +0.3
Cl Br Cl Cl Cl Cl Cl Cl Cl Br Cl Cl Cl Cl Cl Cl Cl Cl Br Cl Cl Cl Cl Br Cl Cl Br Cl Cl Cl Cl Cl Cl Cl Br Cl Cl Cl Cl Br Br Cl Cl Cl, ×2, 29.90, +0.2
Cl Br Cl Cl Br Cl Cl Cl Cl Br Cl Cl Cl Cl Cl Cl Cl Cl Br Cl Cl Cl Cl Cl Cl Cl Br Cl Cl Cl Cl Br Cl Cl Cl Cl Cl Cl Cl Br Br Cl Cl Cl, ×2, 29.92, +0.2

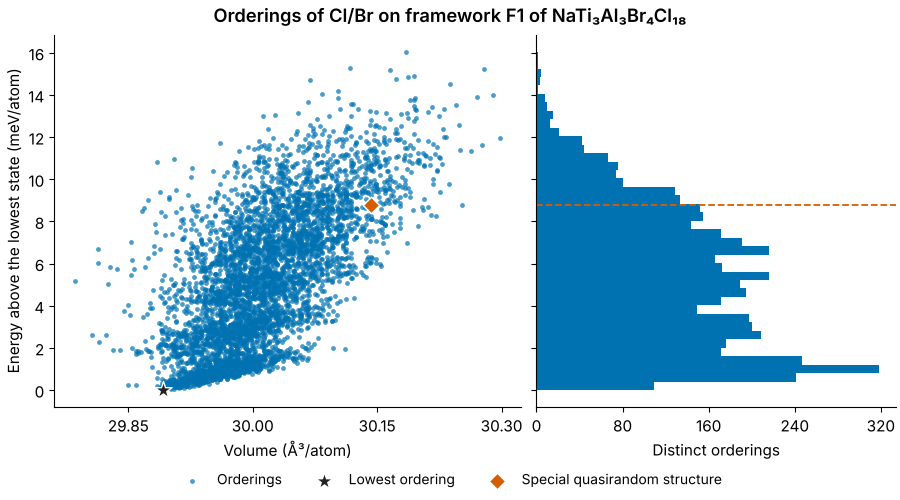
A sample of 4,876 orderings of Cl/Br in the 58-atom cell of framework F1, weighted towards low energies, lies from 0.0 to +16.1 meV/atom once relaxed. The special quasirandom structure lies at +8.8.
